# The electronic properties of each polymorph of Cr2Se2O7

The nominal charges in Cr2Se2O7 are Cr +3, Se +4 and O -2. A search with a learned interatomic potential found its low states, of which a few were chosen to stand for the rest. The states were relaxed in DFT (VASP 6.6.1, r²SCAN+rVV10, PAW, a cutoff of 600 eV, no spin-orbit coupling and no U), keeping their symmetry. They were picked by the potential's energies, as the lowest states of the close polymorphs and of some unlike ones, so some low states are left out. The relaxations used a coarser k-mesh than the final energies and bands. Spins started parallel, so other magnetic orders weren't tried here. A structure is given by its space group, its conventional cell in Å and degrees, and one atom of each site, with its Wyckoff position and fractional coordinates. Wave vectors and meshes refer to the primitive cell that was calculated, which isn't always the one printed. An atom's neighbours are those within 1.2 times the distance of its nearest, with each distance scaled by the two atoms' covalent radii, and any within the sum of those radii.

The states, with their space group (at a looser tolerance than in the listed structures), their energy in meV per atom above the lowest in DFT and in the learned potential, their volume in Å³/atom, and their r²SCAN+rVV10 gap in eV:
S1 (an ordered state), P-1: 0.0, 0.0, 12.51, 1.58, spin-polarised
S2 (an ordered state), P1: +3.9, +6.6, 12.52, 1.67, spin-polarised
S5 (an ordered state), P21/m: +8.6, +11.6, 12.32, 1.47, spin-polarised
S4 (an ordered state), P-1: +10.5, +10.9, 12.09, 1.40, spin-polarised
S7 (an ordered state), C2: +10.7, +16.2, 12.87, 1.86, spin-polarised
S3 (an ordered state), P-1: +13.6, +9.3, 12.57, 1.43, spin-polarised
S12 (an ordered state), P1: +14.2, +19.7, 12.80, 1.92, spin-polarised
S31 (an ordered state), P-1: +28.9, +31.7, 11.76, 0.88, spin-polarised

The polymorphs in DFT, with the static energy of the lowest state calculated for each, in meV per atom above the lowest of all and then against the competing mixture:
S1: 0.0, +20.2
S2: +3.9, +24.0
S5: +8.6, +28.8
S4: +10.5, +30.6
S7: +10.7, +30.8
S3: +13.6, +33.7
S12: +14.2, +34.4
S31: +28.9, +49.1
In static DFT Cr2Se2O7 lies 20.2 meV/atom above Cr2O3 and Cr2Se3O9, which are DFT's lowest mixture of the solids that the potential put in a mixture at any temperature. With the potential's free energies shifted by DFT, the lowest polymorph with DFT and its free energy above the products in meV per atom are S1 at +20.3 at 100 K, S1 at +21.0 at 300 K, S1 at +21.6 at 450 K, S1 at +22.3 at 600 K and S7 at +51.4 at 900 K. On that basis, at 100, 300, 450 and 600 K Cr2Se2O7 is unstable, and would split into Cr2O3 and Cr2Se3O9; at 900 K it is unstable, and would split into Cr2O3 and SeO2 gas.

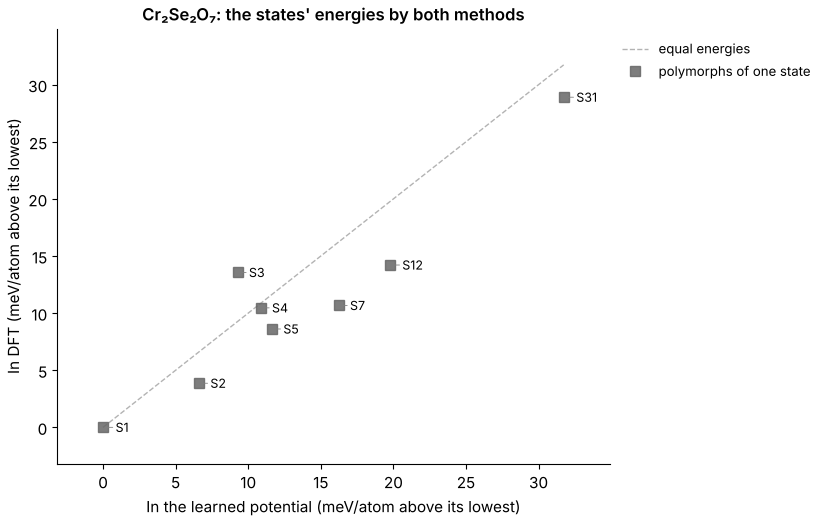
The static energies of the 8 states relaxed in r²SCAN+rVV10 against the learned potential's, by polymorph. Both put S1 lowest. After a common shift the two differ by 3.0 meV/atom, as a root mean square.

## Each polymorph's properties

The polymorphs' properties are for static structures, with no thermal expansion and no shift of the gap by vibrations.

Polymorph S1, which is taken as one ordered structure:
volume: 12.51 Å³/atom
r²SCAN+rVV10 gap: 1.583 eV
r²SCAN+rVV10 direct gap: 1.672 eV
net moment: 0.545 μB/atom
mean inverse hole mass: 0.14 per electron mass
mean inverse electron mass: 0.63 per electron mass

Polymorph S2, which is taken as one ordered structure:
volume: 12.52 Å³/atom
r²SCAN+rVV10 gap: 1.674 eV
r²SCAN+rVV10 direct gap: 1.700 eV
net moment: 0.545 μB/atom
mean inverse hole mass: 0.19 per electron mass
mean inverse electron mass: 0.35 per electron mass

Polymorph S5, which is taken as one ordered structure:
volume: 12.32 Å³/atom
r²SCAN+rVV10 gap: 1.466 eV
r²SCAN+rVV10 direct gap: 1.466 eV
net moment: 0.545 μB/atom
mean inverse hole mass: 0.24 per electron mass
mean inverse electron mass: 0.39 per electron mass

Polymorph S4, which is taken as one ordered structure:
volume: 12.09 Å³/atom
r²SCAN+rVV10 gap: 1.401 eV
r²SCAN+rVV10 direct gap: 1.441 eV
net moment: 0.545 μB/atom
mean inverse hole mass: 0.20 per electron mass
mean inverse electron mass: 0.73 per electron mass

Polymorph S7, which is taken as one ordered structure:
volume: 12.87 Å³/atom
r²SCAN+rVV10 gap: 1.857 eV
r²SCAN+rVV10 direct gap: 2.365 eV
net moment: 0.545 μB/atom
mean inverse hole mass: 0.32 per electron mass
mean inverse electron mass: 0.78 per electron mass

Polymorph S3, which is taken as one ordered structure:
volume: 12.57 Å³/atom
r²SCAN+rVV10 gap: 1.425 eV
r²SCAN+rVV10 direct gap: 1.475 eV
net moment: 0.545 μB/atom
mean inverse hole mass: 0.08 per electron mass
mean inverse electron mass: 0.42 per electron mass

Polymorph S12, which is taken as one ordered structure:
volume: 12.80 Å³/atom
r²SCAN+rVV10 gap: 1.918 eV
r²SCAN+rVV10 direct gap: 2.353 eV
net moment: 0.545 μB/atom
mean inverse hole mass: 0.38 per electron mass
mean inverse electron mass: 0.59 per electron mass

Polymorph S31, which is taken as one ordered structure:
volume: 11.76 Å³/atom
r²SCAN+rVV10 gap: 0.885 eV
r²SCAN+rVV10 direct gap: 0.885 eV
net moment: 0.545 μB/atom
mean inverse hole mass: 0.26 per electron mass
mean inverse electron mass: 0.77 per electron mass

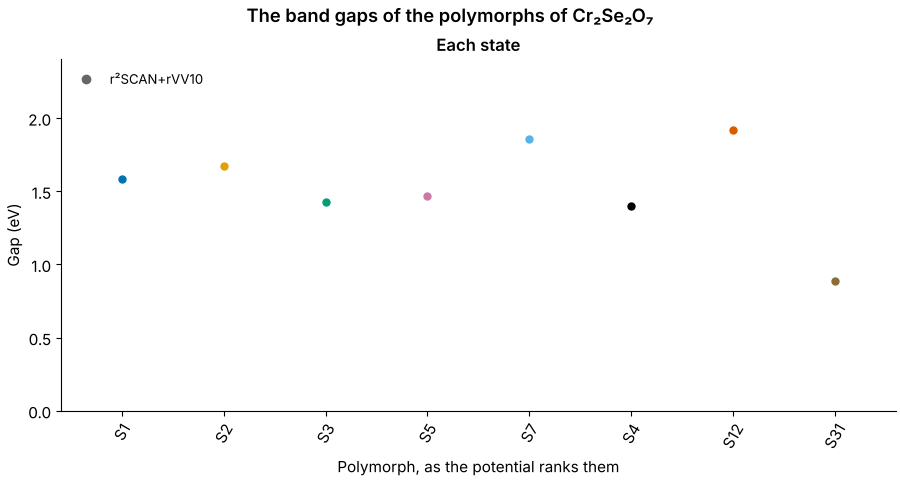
The gaps of each polymorph's states that have DFT; in r²SCAN+rVV10 S1 has 1.58 eV.

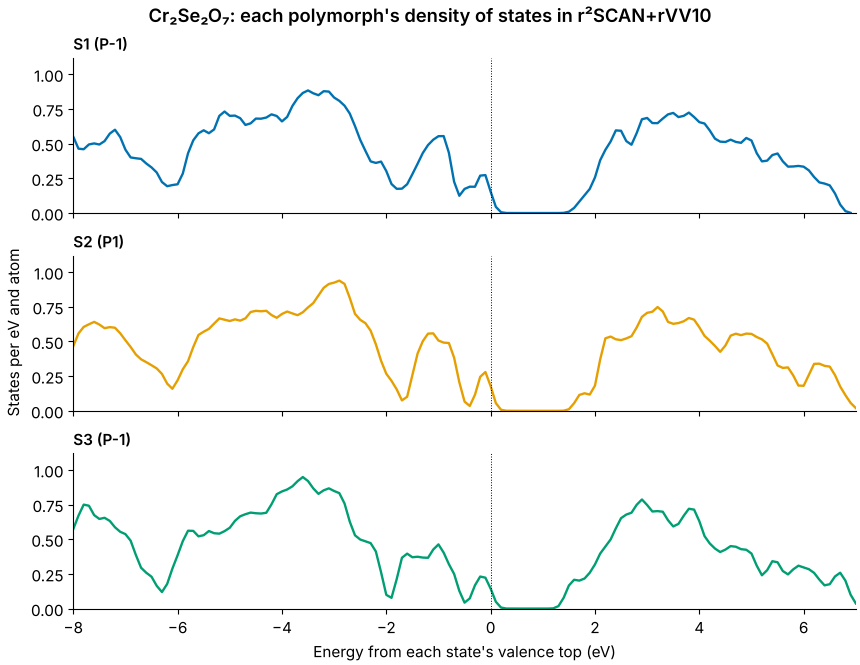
The density of states of S1, S2 and S3, the lowest 3 polymorphs in the potential at 300 K that have DFT. Each state's valence top is put at 0, and each is smeared by 0.1 eV.
